# Raman spectra of a single crystal: Ge2Bi3Sb3F32, polymorph F2

The nominal charges in Ge2Bi3Sb3F32 are Ge +4, Bi +3, Sb +5 and F -1.

The state of this polymorph that was run is F2-1.

The modes are from r²SCAN+rVV10, and the response to a field from r²SCAN, in our DFT code.

A single crystal shows a mode's Raman tensor entry by entry. With the laser polarised along i and the analyser along j, a line's area goes as the square of the entry ij, summed over a degenerate mode's partners, times (ν₀ − ν)⁴ (n + 1)/ν, as in a powder. The tensors are those calculated for the Raman spectrum, in the Cartesian axes of the relaxed cell, and are printed in its log.

The largest area is that of the mode at 632 cm⁻¹ (A) in the geometry xx, where the squared entry is 6.9333 Å⁴/amu. With that as 100, at 532 nm and 300 K, the areas are:

| cm⁻¹ | Symmetry | xx | yy | zz | yz | xz | xy |
| --- | --- | --- | --- | --- | --- | --- | --- |
| 30.9 | A | 5.0 | 6.5 | 5.0 | 3.2 | 0.0 | 4.4 |
| 39.9 | A | 0.8 | 0.8 | 3.5 | 0.1 | 1.3 | 0.1 |
| 42.4 | A | 10.9 | 1.8 | 1.8 | 1.8 | 0.2 | 0.9 |
| 49.8 | A | 1.8 | 0.6 | 0.2 | 2.1 | 0.8 | 2.7 |
| 54.0 | A | 0.3 | 0.0 | 0.5 | 0.0 | 1.0 | 0.1 |
| 54.9 | A | 0.1 | 0.2 | 1.6 | 0.2 | 0.1 | 1.6 |
| 58.9 | A | 0.0 | 5.8 | 4.0 | 1.4 | 0.2 | 0.0 |
| 64.6 | A | 1.3 | 9.4 | 3.9 | 0.7 | 2.8 | 0.1 |
| 66.4 | A | 0.0 | 0.1 | 2.0 | 0.6 | 0.0 | 0.1 |
| 69.7 | A | 5.2 | 16.4 | 7.6 | 0.0 | 0.0 | 0.1 |
| 74.0 | A | 0.0 | 0.7 | 1.1 | 1.2 | 0.1 | 2.3 |
| 74.6 | A | 3.5 | 5.4 | 0.5 | 0.4 | 0.8 | 1.0 |
| 80.8 | A | 0.6 | 1.5 | 0.6 | 0.0 | 0.0 | 0.4 |
| 81.9 | A | 2.4 | 1.5 | 0.0 | 0.4 | 0.6 | 1.7 |
| 83.6 | A | 0.7 | 0.1 | 0.3 | 0.2 | 2.0 | 0.0 |
| 89.6 | A | 0.6 | 1.4 | 0.0 | 0.0 | 0.4 | 2.0 |
| 91.6 | A | 0.6 | 0.1 | 0.9 | 0.5 | 0.5 | 0.6 |
| 93.6 | A | 11.8 | 8.9 | 1.1 | 0.9 | 0.4 | 0.5 |
| 94.9 | A | 0.1 | 0.2 | 4.4 | 1.6 | 5.3 | 0.2 |
| 99.3 | A | 0.1 | 0.4 | 1.8 | 0.0 | 0.2 | 0.2 |
| 103.6 | A | 0.8 | 0.7 | 0.0 | 0.2 | 0.4 | 0.1 |
| 105.6 | A | 0.1 | 9.5 | 0.2 | 0.4 | 0.0 | 2.5 |
| 107.1 | A | 0.3 | 3.0 | 0.0 | 0.2 | 0.0 | 0.4 |
| 112.1 | A | 4.8 | 0.0 | 0.6 | 0.4 | 0.2 | 2.0 |
| 116.5 | A | 0.4 | 6.0 | 1.1 | 0.1 | 0.9 | 0.0 |
| 117.2 | A | 3.4 | 14.5 | 0.9 | 0.5 | 0.6 | 2.3 |
| 119.0 | A | 1.5 | 0.4 | 0.1 | 0.2 | 0.1 | 0.4 |
| 124.5 | A | 0.8 | 1.4 | 2.2 | 0.5 | 0.1 | 0.8 |
| 129.3 | A | 0.6 | 3.4 | 1.0 | 0.5 | 0.3 | 0.2 |
| 133.8 | A | 0.2 | 0.0 | 4.7 | 0.2 | 0.2 | 0.4 |
| 135.1 | A | 1.0 | 1.0 | 1.6 | 0.1 | 1.4 | 0.0 |
| 138.1 | A | 0.0 | 0.0 | 0.6 | 0.0 | 1.4 | 0.2 |
| 144.8 | A | 0.6 | 0.7 | 0.2 | 0.1 | 0.0 | 0.1 |
| 151.5 | A | 7.2 | 2.2 | 7.6 | 0.0 | 0.3 | 0.0 |
| 154.8 | A | 0.8 | 0.1 | 1.3 | 0.0 | 0.1 | 0.0 |
| 162.7 | A | 2.3 | 2.8 | 0.0 | 0.0 | 0.0 | 0.3 |
| 167.3 | A | 0.5 | 0.3 | 1.7 | 0.2 | 0.2 | 0.0 |
| 171.1 | A | 0.0 | 1.3 | 0.1 | 0.0 | 0.0 | 0.0 |
| 172.9 | A | 2.8 | 0.1 | 3.1 | 0.3 | 0.4 | 0.1 |
| 178.6 | A | 0.0 | 0.5 | 0.1 | 0.1 | 0.1 | 1.1 |
| 184.6 | A | 0.3 | 1.8 | 0.1 | 0.2 | 0.4 | 0.4 |
| 190.1 | A | 0.0 | 0.0 | 0.7 | 0.3 | 0.0 | 0.1 |
| 192.1 | A | 1.6 | 0.5 | 0.4 | 0.0 | 0.1 | 0.0 |
| 195.4 | A | 0.2 | 0.3 | 0.4 | 0.2 | 0.5 | 0.1 |
| 197.2 | A | 0.0 | 1.7 | 2.1 | 0.2 | 0.1 | 0.2 |
| 203.1 | A | 0.4 | 1.0 | 1.4 | 0.2 | 0.0 | 0.0 |
| 208.5 | A | 0.0 | 0.0 | 0.1 | 0.1 | 0.1 | 0.0 |
| 211.1 | A | 0.0 | 1.0 | 2.7 | 0.3 | 0.2 | 0.0 |
| 213.1 | A | 0.4 | 0.8 | 0.8 | 0.1 | 0.5 | 0.2 |
| 218.3 | A | 2.1 | 1.4 | 0.0 | 0.7 | 0.4 | 0.0 |
| 221.7 | A | 0.5 | 0.1 | 0.7 | 0.0 | 0.1 | 0.5 |
| 226.8 | A | 0.4 | 0.0 | 0.0 | 0.0 | 0.0 | 0.0 |
| 233.7 | A | 0.3 | 0.1 | 1.0 | 0.3 | 0.0 | 0.0 |
| 242.6 | A | 1.8 | 1.4 | 7.9 | 0.0 | 0.0 | 0.0 |
| 252.9 | A | 1.0 | 3.8 | 0.0 | 0.6 | 0.0 | 0.0 |
| 256.2 | A | 1.8 | 0.3 | 0.4 | 0.8 | 0.2 | 0.1 |
| 258.6 | A | 2.0 | 0.0 | 0.0 | 0.9 | 0.9 | 1.7 |
| 261.3 | A | 3.1 | 0.2 | 0.3 | 0.2 | 0.1 | 0.6 |
| 263.9 | A | 2.2 | 3.3 | 6.9 | 0.0 | 0.6 | 0.8 |
| 266.9 | A | 1.0 | 0.3 | 2.2 | 0.3 | 0.3 | 1.9 |
| 268.7 | A | 0.6 | 0.9 | 0.9 | 1.0 | 0.0 | 0.0 |
| 274.2 | A | 0.1 | 0.2 | 1.9 | 0.8 | 0.4 | 0.3 |
| 276.2 | A | 0.0 | 0.5 | 0.4 | 0.8 | 0.4 | 0.3 |
| 280.4 | A | 0.3 | 0.7 | 0.9 | 0.8 | 0.4 | 0.2 |
| 288.2 | A | 0.0 | 0.3 | 2.0 | 0.1 | 2.5 | 0.0 |
| 288.7 | A | 0.0 | 1.4 | 0.6 | 0.1 | 1.2 | 0.1 |
| 289.9 | A | 4.7 | 0.2 | 0.0 | 0.1 | 0.1 | 0.1 |
| 292.0 | A | 1.7 | 0.0 | 0.2 | 0.1 | 0.3 | 2.7 |
| 297.7 | A | 0.0 | 0.6 | 0.0 | 0.1 | 0.2 | 0.1 |
| 300.6 | A | 0.3 | 1.8 | 0.8 | 0.0 | 0.0 | 0.1 |
| 304.8 | A | 0.2 | 1.8 | 0.0 | 0.1 | 0.3 | 0.0 |
| 306.6 | A | 2.3 | 0.1 | 1.2 | 0.0 | 0.9 | 0.2 |
| 307.8 | A | 0.1 | 0.1 | 1.3 | 0.7 | 0.6 | 0.5 |
| 311.0 | A | 1.6 | 2.2 | 0.0 | 0.3 | 1.9 | 0.0 |
| 313.2 | A | 0.0 | 1.0 | 6.0 | 3.4 | 0.5 | 2.9 |
| 318.4 | A | 0.0 | 0.9 | 0.2 | 0.8 | 0.6 | 1.6 |
| 324.1 | A | 1.3 | 0.0 | 0.0 | 0.1 | 0.0 | 0.2 |
| 328.8 | A | 2.9 | 0.0 | 0.0 | 0.5 | 0.2 | 0.1 |
| 331.5 | A | 13.8 | 1.7 | 1.8 | 0.0 | 0.3 | 0.1 |
| 338.5 | A | 2.7 | 0.0 | 2.6 | 0.1 | 0.0 | 0.0 |
| 350.6 | A | 4.3 | 2.0 | 0.4 | 0.4 | 0.3 | 0.5 |
| 356.2 | A | 0.4 | 0.5 | 0.2 | 0.4 | 0.4 | 0.0 |
| 367.7 | A | 0.1 | 0.2 | 2.3 | 0.2 | 0.8 | 0.1 |
| 368.3 | A | 3.2 | 3.1 | 0.8 | 0.0 | 0.6 | 0.1 |
| 383.5 | A | 9.7 | 13.2 | 9.5 | 0.8 | 1.8 | 0.1 |
| 404.9 | A | 0.0 | 0.8 | 2.6 | 0.2 | 0.0 | 0.3 |
| 436.4 | A | 0.3 | 1.4 | 2.9 | 2.4 | 1.1 | 1.1 |
| 451.3 | A | 0.7 | 0.2 | 1.7 | 0.0 | 0.1 | 0.5 |
| 462.6 | A | 2.4 | 4.9 | 5.3 | 0.0 | 0.9 | 0.0 |
| 483.9 | A | 3.4 | 8.0 | 5.3 | 1.0 | 0.0 | 0.1 |
| 488.1 | A | 0.0 | 4.9 | 3.9 | 0.0 | 0.0 | 1.2 |
| 503.2 | A | 0.7 | 8.7 | 3.5 | 10.4 | 0.3 | 0.3 |
| 511.5 | A | 5.9 | 0.7 | 10.5 | 4.1 | 0.4 | 0.5 |
| 523.1 | A | 1.8 | 0.4 | 3.4 | 0.7 | 2.4 | 0.9 |
| 527.0 | A | 13.0 | 2.2 | 3.5 | 0.2 | 0.2 | 0.6 |
| 533.4 | A | 0.0 | 0.1 | 0.4 | 0.2 | 0.1 | 0.1 |
| 534.8 | A | 1.6 | 2.2 | 0.4 | 0.9 | 0.0 | 0.7 |
| 546.2 | A | 0.0 | 0.5 | 1.3 | 0.0 | 0.7 | 0.4 |
| 549.6 | A | 1.5 | 7.7 | 0.6 | 4.3 | 0.7 | 0.0 |
| 559.2 | A | 0.0 | 0.4 | 3.5 | 2.7 | 0.1 | 0.3 |
| 570.2 | A | 0.1 | 8.1 | 0.3 | 0.8 | 0.3 | 2.5 |
| 587.6 | A | 0.9 | 4.1 | 1.0 | 0.4 | 0.0 | 1.2 |
| 590.4 | A | 0.1 | 0.1 | 0.3 | 0.1 | 1.1 | 2.6 |
| 601.3 | A | 3.3 | 1.0 | 3.0 | 0.2 | 0.1 | 0.1 |
| 603.6 | A | 0.5 | 21.4 | 20.5 | 0.1 | 0.2 | 0.5 |
| 610.6 | A | 6.5 | 0.2 | 0.1 | 0.0 | 0.3 | 0.0 |
| 616.5 | A | 3.5 | 44.7 | 14.1 | 0.1 | 0.1 | 0.2 |
| 620.9 | A | 2.3 | 1.0 | 3.5 | 0.4 | 0.1 | 0.1 |
| 631.7 | A | 100.0 | 66.8 | 70.5 | 0.0 | 0.0 | 0.0 |
| 658.2 | A | 0.3 | 0.1 | 0.4 | 0.2 | 0.0 | 0.0 |
| 690.3 | A | 3.9 | 0.9 | 2.0 | 0.0 | 0.1 | 0.1 |
| 692.4 | A | 2.9 | 4.3 | 2.7 | 0.0 | 0.2 | 0.0 |
| 698.0 | A | 10.4 | 9.7 | 9.8 | 0.0 | 1.1 | 0.2 |
| 699.8 | A | 0.3 | 0.8 | 0.6 | 0.0 | 0.0 | 0.1 |
| 705.8 | A | 0.5 | 0.3 | 0.0 | 0.6 | 0.6 | 1.1 |
| 712.3 | A | 5.9 | 8.3 | 6.9 | 0.0 | 0.9 | 0.7 |
| 736.1 | A | 6.7 | 16.4 | 1.3 | 0.8 | 0.0 | 0.1 |

The polar modes' values are for transverse waves, and a geometry that makes a longitudinal or an oblique wave would shift them.

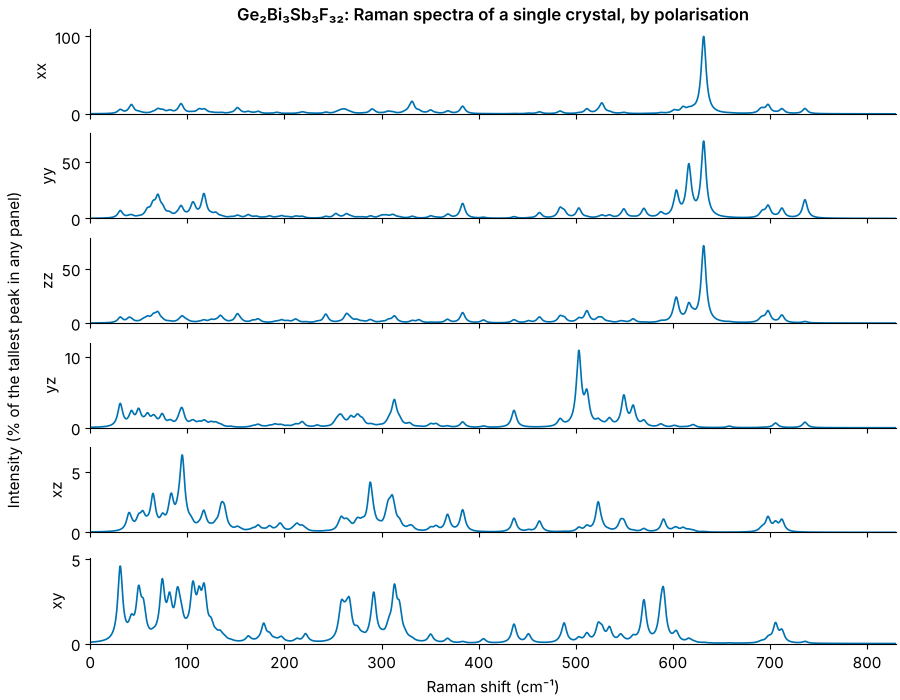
The Raman spectra of a single crystal of polymorph F2 of Ge2Bi3Sb3F32 at 532 nm and 300 K, with resonance left out. Each panel's two letters are the Cartesian axes along which the incoming and the scattered light are polarised, and each has its own scale. Lines are drawn 6 cm⁻¹ wide.
